# The vibrations of CsNa5O3

The nominal charges in CsNa5O3 are Cs +1, Na +1 and O -2. These are the harmonic vibrations of its low states, in a learned interatomic potential.

## S1, at 0.0 meV/atom

Harmonic phonons, in a supercell of 108 atoms: the mean frequency is 6.67 THz and the highest 13.72 THz.
At Γ, in THz: 0.00 0.00 0.00 1.09 1.09 1.17 1.17 1.69 1.69 1.80 2.42 2.43 2.50 3.22 3.22 3.71 3.76 3.76 4.10 4.64 5.54 5.71 6.61 6.94 6.95 6.95 6.96 7.18 7.34 7.44 7.45 7.66 7.66 7.86 7.86 8.21 8.21 8.22 8.22 8.42 8.91 8.92 9.01 9.01 9.22 9.22 9.23 9.23 9.61 10.67 11.60 12.27 13.12 13.53
This small supercell only interpolates most wave vectors, so imaginary modes in it are weak evidence of instability. They came out at q = (0, 0, 0.5), 1.74i THz; q = (0, 0, 0.333), 1.53i THz.
On the mesh, 0.1% of the modes came out below 0.3i THz. Imaginary modes count as real in what follows.
The zero-point energy is 41.4 meV/atom. The vibrational free energy is -1.4 meV/atom at 300 K and -271.3 at 900 K, with entropies of 3.38 and 6.54 k per atom.

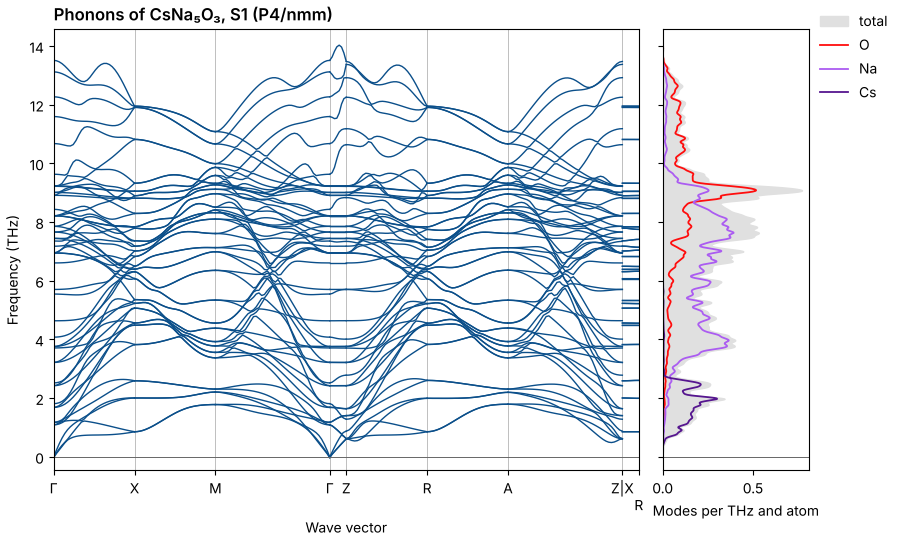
The phonon dispersion of S1, the lowest state, and its density of states by element, from finite displacements in a supercell of 576 atoms in the learned potential, with no splitting of longitudinal and transverse optical modes at Γ. No branch is imaginary by more than 0.1i THz. The search's smaller supercell had given 1.74i THz at q = (0, 0, 0.5), which this one doesn't bear out. The top tenth of the frequency range, which ends near 14.0 THz, is 76% O and 24% Na by kinetic energy, and the lowest 15% of the modes are 71% Cs and 22% Na.

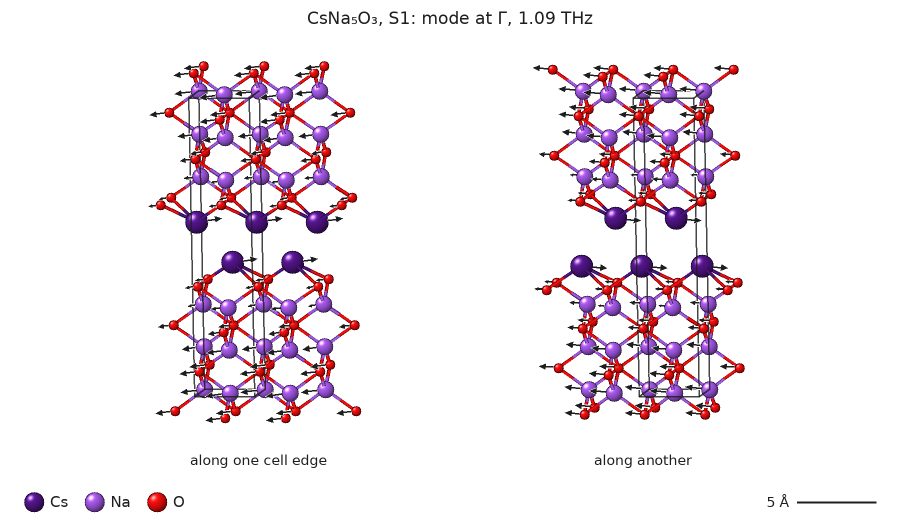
The lowest optical mode at Γ, in S1: 1.09 THz (36 cm⁻¹). By kinetic energy it is 54% Cs, 34% Na and 12% O. The arrows give the atoms' displacements, much enlarged and seen along two edges of the cell. Those under 15% of the largest are left out.

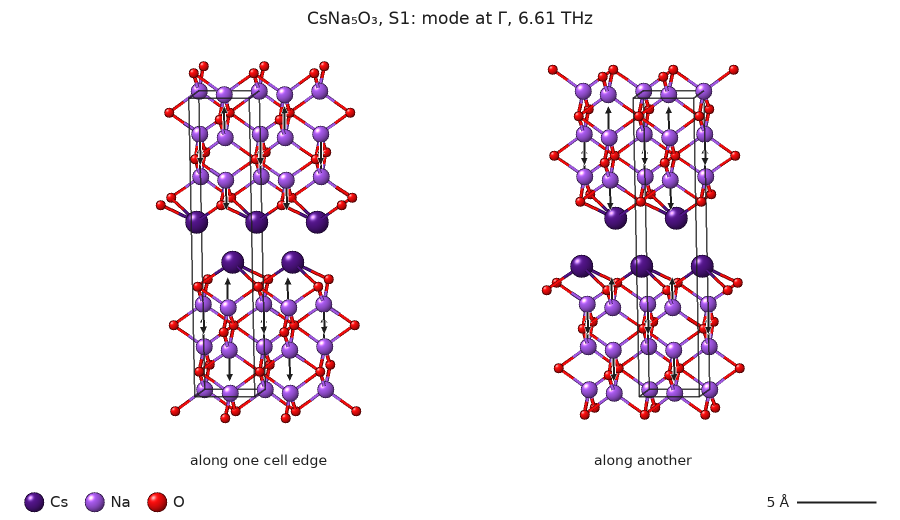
The mode at Γ in which Na carries most of the motion, in S1: 6.61 THz (220 cm⁻¹). By kinetic energy it is 100% Na. The arrows give the atoms' displacements, much enlarged and seen along two edges of the cell. Those under 15% of the largest are left out.

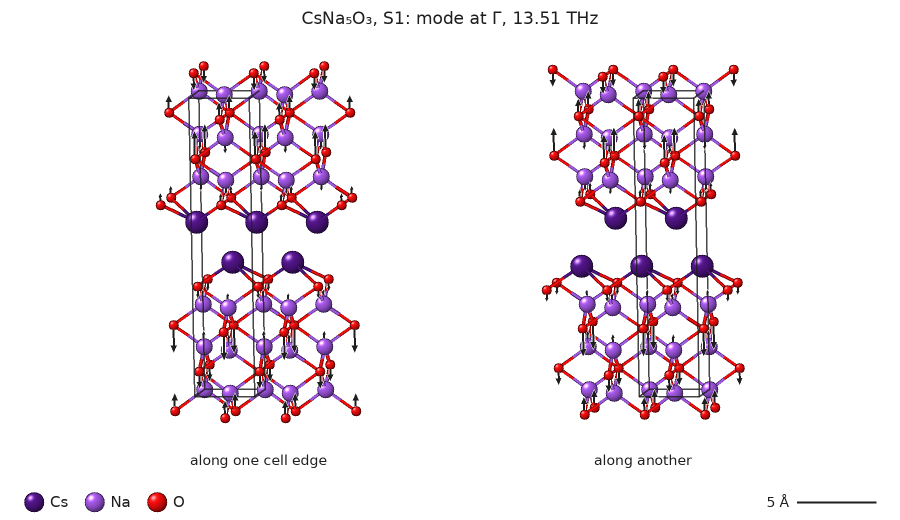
The highest mode at Γ, in S1: 13.51 THz (451 cm⁻¹). By kinetic energy it is 73% O and 27% Na. The arrows give the atoms' displacements, much enlarged and seen along two edges of the cell. Those under 15% of the largest are left out.

## S2, at +2.9 meV/atom

Harmonic phonons, in a supercell of 144 atoms: the mean frequency is 6.65 THz and the highest 13.58 THz.
At Γ, in THz: 0.00 0.00 0.00 0.74 0.74 1.32 1.40 1.40 2.22 2.22 2.31 3.10 3.10 3.71 3.98 3.98 4.73 4.73 5.03 5.03 5.03 6.25 6.43 6.43 6.78 6.78 7.05 7.05 7.17 7.22 7.22 7.28 7.34 7.39 7.47 7.47 7.48 7.49 7.49 7.60 8.50 8.50 8.51 8.51 8.54 8.54 8.58 8.58 9.67 11.89 12.25 12.54 13.22 13.58
This small supercell only interpolates most wave vectors, so imaginary modes in it are weak evidence of instability. They came out at q = (0, 0, 0.5), 0.42i THz; q = (0, 0, 0.333), 0.36i THz.
The zero-point energy is 41.3 meV/atom. The vibrational free energy is -0.8 meV/atom at 300 K and -269.2 at 900 K, with entropies of 3.35 and 6.51 k per atom.

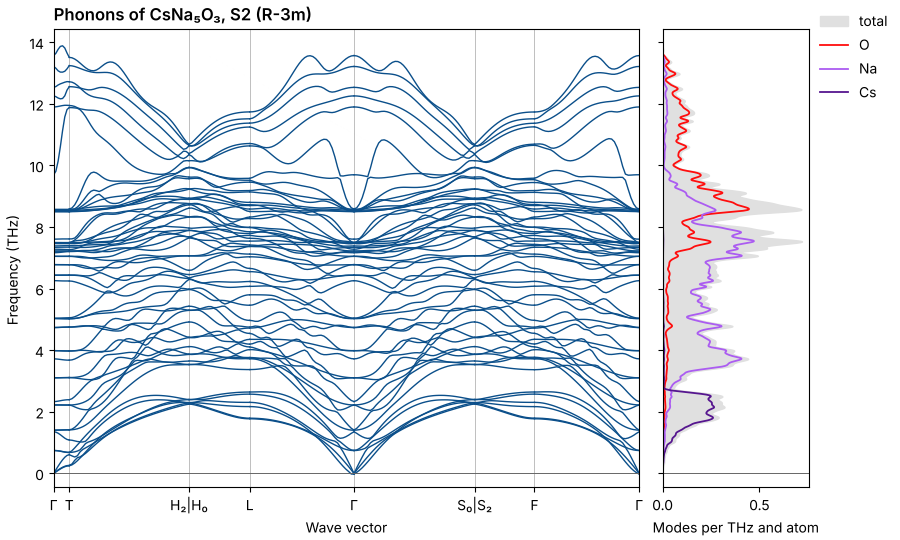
The phonon dispersion of S2, at +2.9 meV/atom, and its density of states by element, from finite displacements in a supercell of 1296 atoms in the learned potential, with no splitting of longitudinal and transverse optical modes at Γ. No branch is imaginary by more than 0.1i THz. The search's smaller supercell had given 0.42i THz at q = (0, 0, 0.5), which this one doesn't bear out. The top tenth of the frequency range, which ends near 13.8 THz, is 76% O and 23% Na by kinetic energy, and the lowest 15% of the modes are 70% Cs and 24% Na.

## S3, at +2.9 meV/atom

Harmonic phonons, in a supercell of 144 atoms: the mean frequency is 6.65 THz and the highest 13.62 THz.
At Γ, in THz: 0.00 0.00 0.00 0.71 0.76 1.34 1.40 1.40 2.22 2.23 2.31 3.10 3.10 3.73 3.98 3.99 4.73 4.74 5.03 5.03 5.03 6.26 6.43 6.44 6.77 6.78 7.04 7.04 7.17 7.22 7.22 7.28 7.35 7.39 7.47 7.48 7.48 7.49 7.50 7.61 8.48 8.49 8.51 8.52 8.52 8.55 8.56 8.60 9.68 11.90 12.25 12.54 13.23 13.57
At the few wave vectors tested for instability, no mode lies below 0.3i THz.
The zero-point energy is 41.3 meV/atom. The vibrational free energy is -0.8 meV/atom at 300 K and -269.4 at 900 K, with entropies of 3.36 and 6.51 k per atom.

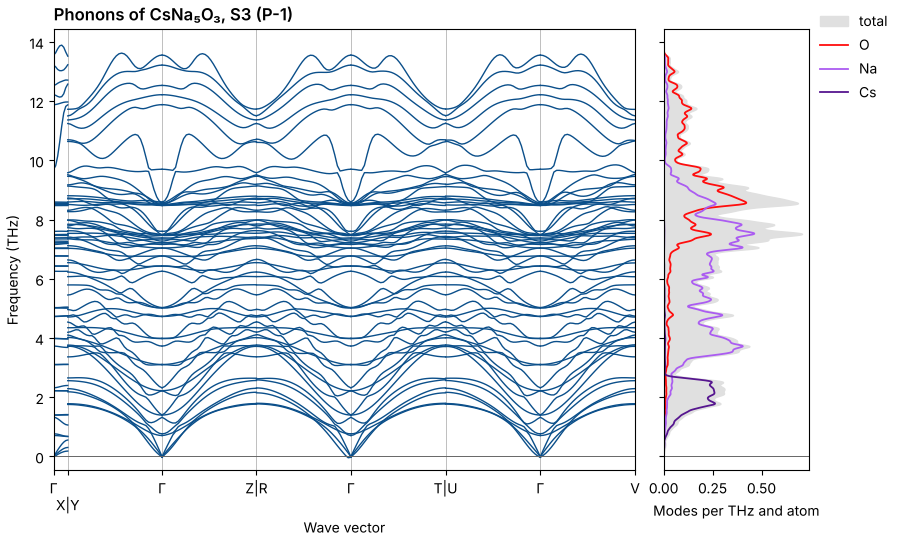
The phonon dispersion of S3, at +2.9 meV/atom, and its density of states by element, from finite displacements in a supercell of 1296 atoms in the learned potential, with no splitting of longitudinal and transverse optical modes at Γ. No branch is imaginary by more than 0.1i THz. The top tenth of the frequency range, which ends near 13.8 THz, is 76% O and 24% Na by kinetic energy, and the lowest 15% of the modes are 69% Cs and 24% Na.
